# Polymorphs under pressure: MgTiH2N, polymorph S1

DFT here is VASP in r²SCAN+rVV10.

The nominal charges in MgTiH2N are Mg +2, Ti +3, H -1 and N -3.

## The polymorphs of MgTiH2N under pressure

Pressure favours the denser polymorph, since its free energy rises at a rate equal to its volume. All are counted from S1, which has the lowest free energy at 300 K among those calculated in DFT, though it need not have the lowest static energy. To first order, one that lies ΔF above it and differs in volume by ΔV overtakes it at P = −ΔF/ΔV, where one GPa times one Å³ is 6.2415 meV. The static energy ΔE gives a second estimate, without vibrations or the orderings' entropy.

No new runs are needed for this. A static energy is that of the polymorph's lowest state, as it was relaxed for the ranking in r²SCAN+rVV10, with no spin–orbit coupling, and a volume is the mean over its states by their shares at 300 K. The free energies are those of the polymorphs' ranking, which adds the learned potential's harmonic vibrations and the orderings' entropy to DFT's energies. A relaxation settles a volume only roughly, so a ΔV within a chosen 0.5%, here 0.044 Å³/atom, is taken to leave the crossing unresolved.

| polymorph | volume (Å³/atom) | ΔV (Å³/atom) | ΔF at 300 K (meV/atom) | static ΔE (meV/atom) | crossing at 300 K (GPa) | static crossing (GPa) |
| --- | --- | --- | --- | --- | --- | --- |
| S1 | 8.870 | 0.000 | 0.00 | 0.00 | — | — |
| F2 | 9.001 | +0.131 | +9.48 | +10.52 | none | none |
| S81 | 9.546 | +0.676 | +10.77 | +11.06 | none | none |
| S94 | 9.543 | +0.673 | +11.15 | +13.14 | none | none |
| S220 | 8.584 | -0.286 | +25.42 | +24.19 | above 12.2 | above 12.2 |
| S505 | 9.168 | +0.298 | +38.11 | +39.45 | none | none |

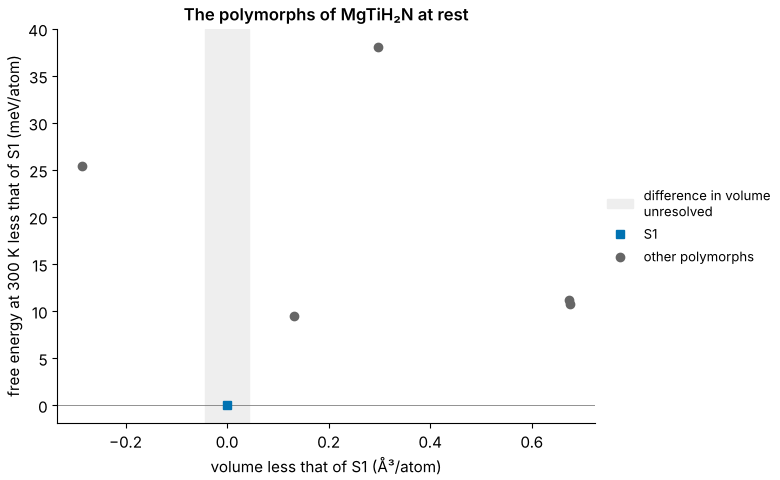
Each polymorph's free energy at 300 K against its static volume, both counted from those of S1. Pressure favours the points to the left.

First order neglects that two polymorphs may compress differently, so it holds only at a pressure that is small beside the bulk modulus. That of S1, as Reuss's bound from its elastic tensor, is 60.8 GPa, and the order is followed to a fifth of it, 12.2 GPa. No polymorph that is more than 0.5% denser overtakes S1 at 300 K up to 12.2 GPa.

### How far to trust it

The thermal terms are the learned potential's and harmonic, which is poor for a polymorph with soft modes, and nothing here measures their error. The volumes are static ones at rest, so thermal expansion is left out. Only polymorphs that were calculated in DFT are compared, so a denser one that is high at rest would be missed, and so would decomposition into other compounds.
